# Phonon polaritons: CsZnCuF4, polymorph S1

The nominal charges in CsZnCuF4 are Cs +1, Zn +2, Cu +1 and F -1.

The modes are from r²SCAN+rVV10, and the response to a field from r²SCAN, in our DFT code.

Light and a polar vibration of the same frequency mix into a phonon polariton. Its wave vector is k = 2πν√ε(ν), where ε(ν) is ε∞ plus each mode's S/(ν₀² − ν²). The strengths S follow from the Born charges and the modes, and are printed in the log of the infrared spectrum.

With ε∞ of 2.937, 2.672 and 2.738 along x, y and z, and without damping, these give the following. A dash marks a negative permittivity, at which no wave travels. Only the diagonal is used, which is approximate in a crystal of this low symmetry.

| cm⁻¹ | ε xx | ε yy | ε zz | k/2π along x, y, z's fields (cm⁻¹) |
| --- | --- | --- | --- | --- |
| 10.4 | 6.33 | 5.66 | 9.25 | 26 25 32 |
| 20.4 | 6.45 | 5.75 | 10.82 | 52 49 67 |
| 30.4 | 6.75 | 6.51 | 28.06 | 79 78 161 |
| 40.4 | 7.87 | 5.46 | 0.73 | 113 94 34 |
| 50.4 | 4.66 | 5.71 | 4.27 | 109 120 104 |
| 60.4 | 5.76 | 5.52 | 3.23 | 145 142 109 |
| 70.4 | 6.77 | 6.19 | 5.85 | 183 175 170 |
| 80.4 | 8.63 | 7.14 | 7.44 | 236 215 219 |
| 90.4 | -0.71 | 4.35 | 5.38 | – 189 210 |
| 100.4 | 5.92 | 6.18 | 6.93 | 244 250 264 |
| 110.4 | 4.15 | 6.08 | 6.92 | 225 272 290 |
| 120.4 | 5.93 | 7.32 | 8.33 | 293 326 347 |
| 130.4 | 6.92 | 11.57 | 11.10 | 343 443 435 |
| 140.4 | 7.90 | -148.55 | -622.81 | 395 – – |
| 150.4 | 13.01 | 93.77 | 42.10 | 542 1456 976 |
| 160.4 | -19.88 | 6.29 | 8.38 | – 402 464 |
| 170.4 | 1.82 | 9.95 | 19.30 | 230 537 749 |
| 180.4 | 8.73 | 6.83 | -9.45 | 533 471 – |
| 190.4 | 1.39 | 83.66 | 3.12 | 225 1742 336 |
| 200.4 | 9.08 | 22.34 | 35.63 | 604 947 1196 |
| 210.4 | 0.96 | -0.29 | -1.58 | 206 – – |
| 220.4 | 3.04 | 3.65 | 2.44 | 385 421 344 |
| 230.4 | 4.06 | 21.76 | 12.03 | 464 1075 799 |
| 240.4 | 4.98 | 0.73 | 3.24 | 536 205 433 |
| 250.4 | 3.49 | 2.88 | 7.00 | 468 425 662 |
| 260.4 | 7.60 | 6.33 | 26.08 | 718 655 1330 |
| 270.4 | 11.36 | 6.05 | -7.00 | 911 665 – |
| 280.4 | 33.53 | -475.67 | -136.63 | 1624 – – |
| 290.4 | -14.99 | -1.28 | -1.31 | – – – |
| 300.4 | -2.97 | 1.99 | 0.40 | – 424 189 |
| 310.4 | 1.78 | 5.90 | 1.65 | 414 754 399 |
| 320.4 | -1.44 | 36.42 | 10.74 | – 1934 1050 |
| 330.4 | 2.44 | -1.58 | 1.91 | 517 – 457 |
| 340.4 | -10.81 | 0.36 | 6.91 | – 204 895 |
| 350.4 | -1.00 | 1.10 | 0.07 | – 367 96 |
| 360.4 | 0.22 | 1.65 | 1.41 | 170 463 428 |
| 370.4 | 0.83 | 2.16 | 2.04 | 337 544 528 |
| 380.4 | 1.24 | 3.12 | 2.75 | 424 672 630 |
| 390.4 | 1.58 | 0.63 | 2.05 | 490 309 559 |
| 400.4 | 1.89 | 2.02 | 3.10 | 550 568 705 |
| 410.4 | 2.25 | 2.44 | 4.25 | 616 641 846 |
| 420.4 | 2.86 | 2.83 | 8.92 | 710 707 1256 |
| 430.4 | 5.31 | 2.91 | -4.26 | 992 734 – |
| 440.4 | -1.71 | 3.34 | 0.43 | – 805 290 |
| 450.4 | 0.77 | 3.86 | 1.64 | 396 885 578 |
| 460.4 | 1.32 | 4.71 | 2.57 | 529 999 738 |
| 470.4 | 1.59 | 6.83 | 4.15 | 593 1229 958 |
| 480.4 | 1.76 | 37.21 | 24.23 | 638 2931 2365 |
| 490.4 | 1.89 | -2.75 | -2.03 | 674 – – |
| 500.4 | 1.99 | 0.55 | 0.10 | 705 371 161 |
| 510.4 | 2.07 | 1.90 | 0.83 | 734 703 466 |
| 520.4 | 2.14 | 3.40 | 1.29 | 762 959 592 |
| 530.4 | 2.22 | 17.20 | 2.78 | 790 2200 885 |
| 540.4 | 2.30 | -0.97 | 1.26 | 819 – 607 |
| 550.4 | 2.44 | 0.89 | 1.56 | 860 521 688 |
| 560.4 | 14.93 | 1.73 | 1.76 | 2166 738 743 |
| 570.4 | 2.11 | 2.64 | 1.98 | 828 926 802 |
| 580.4 | 2.24 | 5.42 | 2.56 | 869 1352 928 |
| 590.4 | 2.31 | -4.36 | 0.71 | 897 – 496 |
| 600.4 | 2.35 | -0.11 | 1.56 | 920 – 751 |
| 610.4 | 2.38 | 0.69 | 1.75 | 943 505 808 |
| 620.4 | 2.41 | 1.05 | 1.85 | 964 637 844 |
| 630.4 | 2.44 | 1.28 | 1.92 | 985 713 874 |
| 640.4 | 2.46 | 1.44 | 1.98 | 1005 768 901 |
| 650.4 | 2.48 | 1.56 | 2.03 | 1025 811 926 |
| 660.4 | 2.50 | 1.65 | 2.07 | 1045 848 949 |
| 670.4 | 2.52 | 1.73 | 2.10 | 1064 881 972 |
| 680.4 | 2.54 | 1.79 | 2.13 | 1083 911 994 |
| 690.4 | 2.55 | 1.85 | 2.16 | 1103 939 1015 |
| 700.4 | 2.57 | 1.90 | 2.19 | 1122 965 1036 |
| 710.4 | 2.58 | 1.94 | 2.21 | 1141 990 1056 |
| 720.4 | 2.59 | 1.98 | 2.23 | 1160 1013 1076 |
| 730.4 | 2.60 | 2.01 | 2.25 | 1178 1036 1096 |
| 740.4 | 2.61 | 2.04 | 2.27 | 1197 1059 1115 |
| 750.4 | 2.62 | 2.07 | 2.29 | 1216 1081 1135 |

Where some of the whole tensor's principal values are negative and others positive the crystal is hyperbolic, and guides light on cones. These are the ranges over which the number of negative values stays the same, leaving out those narrower than 3 cm⁻¹:

| From (cm⁻¹) | To (cm⁻¹) | Signs |
| --- | --- | --- |
| 33 | 40 | one principal value negative |
| 140 | 146 | one principal value negative |
| 158 | 167 | one principal value negative |
| 176 | 184 | one principal value negative |
| 184 | 188 | two negative |
| 191 | 201 | one principal value negative |
| 205 | 209 | two negative |
| 209 | 218 | one principal value negative |
| 232 | 242 | one principal value negative |
| 264 | 284 | one principal value negative |
| 284 | 303 | two negative |
| 304 | 307 | one principal value negative |
| 316 | 320 | two negative |
| 324 | 338 | one principal value negative |
| 343 | 352 | two negative |
| 352 | 358 | one principal value negative |
| 386 | 392 | one principal value negative |
| 425 | 435 | one principal value negative |
| 436 | 443 | two negative |
| 482 | 507 | one principal value negative |
| 532 | 546 | one principal value negative |
| 586 | 606 | one principal value negative |

A flat face binds a surface polariton near where ε rises through −1, and a small sphere resonates where it rises through −2. Taking each axis as if it were isotropic, and leaving out crossings that lie within 1 cm⁻¹ of a mode with strength along that axis:

| Axis | ε = −1 (cm⁻¹) | ε = −2 (cm⁻¹) |
| --- | --- | --- |
| x | 48, 90, 166, 188, 207, 305, 321, 350, 442 | 47, 90, 165, 187, 207, 302, 320, 347, 440 |
| y | 135, 142, 177, 196, 209, 238, 265, 291, 318, 332, 388, 494, 540, 596 | 135, 142, 177, 195, 208, 237, 289, 318, 329, 388, 492, 538, 593 |
| z | 39, 145, 185, 211, 235, 276, 292, 323, 348, 435, 493, 588 | 38, 144, 184, 210, 234, 275, 288, 322, 346, 433, 490, 587 |

With a break of under 0.5 cm⁻¹ taken as none, the widest band in which ε is under −1 is 284.2–304.8 cm⁻¹ along x, 481.8–494.0 cm⁻¹ along y and 263.4–275.6 cm⁻¹ along z. Such a band can end within 1 cm⁻¹ of a mode, and so at a crossing that the table leaves out.

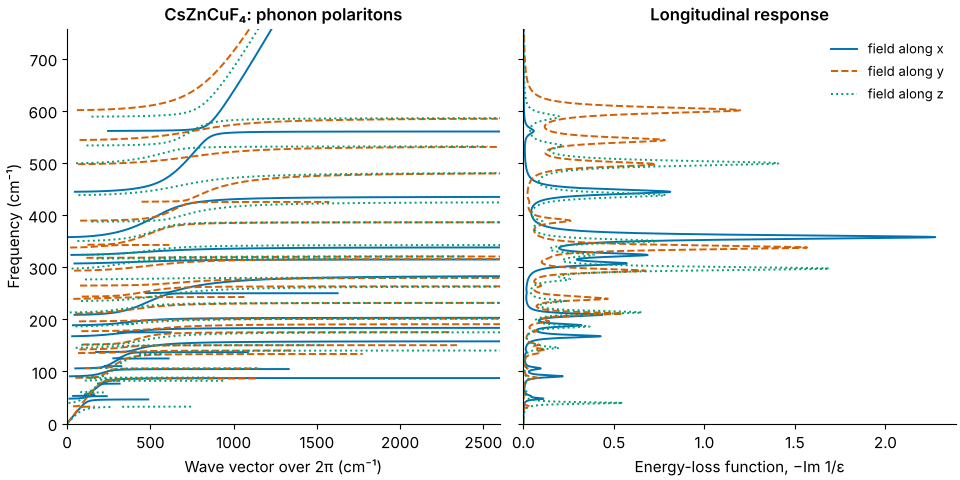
Left: the dispersion of light in polymorph S1 of CsZnCuF4, without damping, for a field along each Cartesian axis. No wave travels where a curve is missing. Right: the energy-loss function with the assumed widths, which peaks at the longitudinal frequencies.

The widest ranges over which it is hyperbolic without a break, on a grid with steps of 0.13 cm⁻¹, are 264–307, 315–358 and 482–507 cm⁻¹.
